# The electronic structure of Cs6SrCaEuHg2PbCl18, state by state (part 2 of 3)

The nominal charges in Cs6SrCaEuHg2PbCl18 are Cs +1, Sr +2, Ca +2, Eu +2, Hg +2, Pb +2 and Cl -1. A search with a learned interatomic potential found its low states, of which a few were chosen to stand for the rest. The states were relaxed in DFT (VASP 6.6.1, r²SCAN+rVV10, PAW, a cutoff of 600 eV, no spin-orbit coupling and no U), keeping their symmetry. They were picked by the potential's energies, as the lowest states of the close polymorphs and of some unlike ones, with samples of the orderings, so some low states are left out. The relaxations used a coarser k-mesh than the final energies and bands. Spins started parallel, so other magnetic orders weren't tried here. A structure is given by its space group, its conventional cell in Å and degrees, and one atom of each site, with its Wyckoff position and fractional coordinates. Wave vectors and meshes refer to the primitive cell that was calculated, which isn't always the one printed. An atom's neighbours are those within 1.2 times the distance of its nearest, with each distance scaled by the two atoms' covalent radii, and any within the sum of those radii.

F2-392, an ordering of polymorph F2, has 60 atoms in the cell that was calculated.
Its relaxation, from the learned potential's structure, with the volume in Å³/atom, the pressure in GPa, the largest force in eV/Å and the energy in meV/atom above the last step's:
31.956 +0.46 1.171 +21.74
32.599 -0.05 1.175 +22.52
31.963 +0.38 0.835 +11.88
31.963 +0.32 0.407 +4.51
32.056 +0.18 0.234 +1.73
32.276 0.00 0.317 +0.61
32.406 -0.15 0.385 +2.69
31.956 +0.46 1.171 +21.74
32.599 -0.05 1.175 +22.52
31.963 +0.38 0.835 +11.88
31.963 +0.32 0.407 +4.51
32.056 +0.18 0.234 +1.73
32.276 0.00 0.317 +0.61
32.406 -0.15 0.385 +2.69
32.276 -0.01 0.167 +0.60
31.635 +0.56 0.223 +1.37
32.096 +0.15 0.166 +0.03
32.096 +0.11 0.042 +0.01
32.742 -0.40 0.256 +0.81
32.213 +0.03 0.131 -0.02
32.226 +0.01 0.264 0.00
The relaxation didn't finish. Its last structure:
P1; a 7.560, b 13.299, c 20.609, α 95.0, β 100.5, γ 106.4
Cs 0.717 0.867 0.538
Cs 0.121 0.631 0.614
Cs 0.376 0.882 0.889
Cs 0.811 0.639 0.974
Cs 0.536 0.368 0.704
Cs 0.974 0.112 0.799
Cs 0.232 0.383 0.052
Cs 0.611 0.122 0.118
Cs 0.886 0.401 0.371
Cs 0.288 0.126 0.460
Cs 0.030 0.862 0.199
Cs 0.469 0.627 0.287
Sr 0.171 0.506 0.834
Sr 0.748 0.750 0.750
Ca 0.338 0.996 0.665
Ca 0.507 0.505 0.499
Eu 0.918 0.249 0.583
Eu 0.664 0.998 0.333
Hg 0.089 0.752 0.416
Hg 0.420 0.751 0.084
Hg 0.999 0.996 0.003
Hg 0.845 0.509 0.167
Pb 0.598 0.254 0.917
Pb 0.247 0.251 0.250
Cl 0.040 0.371 0.707
Cl 0.244 0.362 0.546
Cl 0.753 0.395 0.532
Cl 0.579 0.144 0.613
Cl 0.297 0.630 0.960
Cl 0.082 0.101 0.630
Cl 0.208 0.875 0.538
Cl 0.953 0.339 0.889
Cl 0.467 0.415 0.866
Cl 0.272 0.132 0.961
Cl 0.464 0.124 0.785
Cl 0.767 0.101 0.965
Cl 0.876 0.874 0.879
Cl 0.095 0.856 0.717
Cl 0.611 0.907 0.692
Cl 0.383 0.667 0.775
Cl 0.630 0.621 0.621
Cl 0.865 0.587 0.806
Cl 0.553 0.879 0.211
Cl 0.711 0.870 0.047
Cl 0.211 0.884 0.045
Cl 0.137 0.636 0.127
Cl 0.791 0.123 0.459
Cl 0.631 0.622 0.131
Cl 0.726 0.379 0.044
Cl 0.416 0.851 0.386
Cl 0.934 0.898 0.370
Cl 0.777 0.642 0.451
Cl 0.973 0.639 0.296
Cl 0.267 0.615 0.464
Cl 0.385 0.380 0.380
Cl 0.574 0.371 0.211
Cl 0.077 0.404 0.209
Cl 0.894 0.162 0.285
Cl 0.115 0.126 0.126
Cl 0.373 0.085 0.302
Cs has 9 to 12 Cl at 3.45–4.22 Å (uncounted ones from 4.17); Sr has 6 Cl at 2.81–2.88 Å; Ca has 6 Cl at 2.66–2.79 Å; Eu has 6 Cl at 2.71–2.80 Å; Hg has 6 Cl at 2.57–2.88 Å; Pb has 6 Cl at 2.77–2.94 Å.
By those neighbours, the Cs polyhedra share corners, edges and faces with one another and form a three-dimensional network; the Sr polyhedra share corners with one another and form chains; no two Ca share an anion; the Eu polyhedra share corners with one another and form isolated groups; the Hg polyhedra share corners with one another and form chains; no two Pb share an anion. All the bonds between cations and anions together form a three-dimensional network.

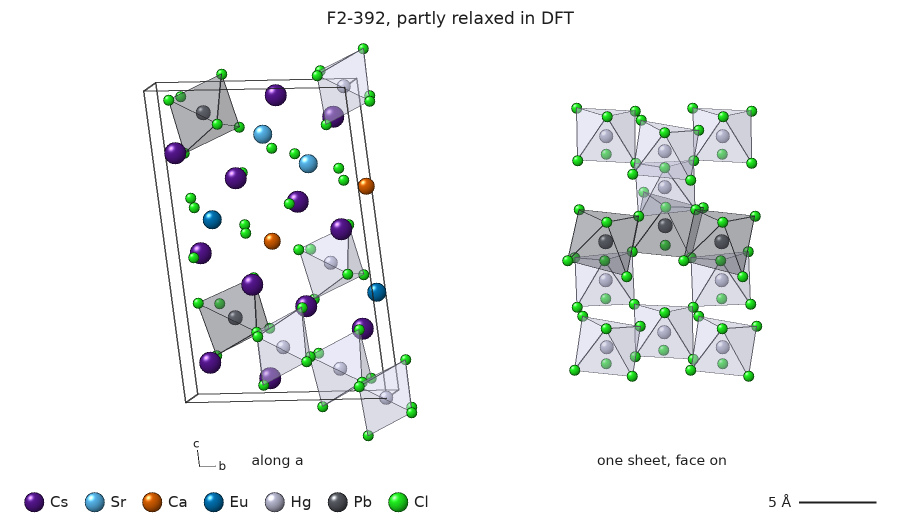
F2-392, partly relaxed in DFT, seen along a (left) and as one sheet, face on (right), with its conventional cell outlined. Polyhedra are drawn round Hg and Pb, and the bonds of Cs, Sr, Ca and Eu are left out.

Volume 32.21 Å³/atom. Energy +6.0 meV/atom above DFT's lowest, where the learned potential had +3.5 above its own lowest of these.
On the final k-mesh, 3×2×1, the largest force is 0.046 eV/Å.
It is a metal, with 0.117 states per eV and atom at the Fermi level (0.109 up and 0.008 down), whose weight in the atoms' spheres is 90% Eu f, 5% Hg s and 3% Cl p.
The net moment's size is 13.34 μB for the 60 atoms, with Eu 6.25 to 6.27 in the atoms' spheres.
The relaxation and the bands in r²SCAN+rVV10 took 14696 s on 60 CPU cores (Intel(R) Xeon(R) Processor), not counting earlier runs of it.
The density of states per eV and atom, smeared by 0.1 eV, against the energy in eV from the Fermi level. An orbital's share counts only what lies in the atoms' spheres. Energies with no states are left out. Columns: total, Cl p, Sr d, Eu d, Eu f, Ca d, Cs d, Hg d, Pb p, up, down.
-8.0: 0.19 0.02 0.00 0.00 0.00 0.00 0.00 0.12 0.00 0.10 0.10
-7.8: 0.44 0.03 0.00 0.00 0.00 0.00 0.00 0.29 0.00 0.22 0.22
-7.6: 0.25 0.02 0.00 0.00 0.00 0.00 0.00 0.17 0.00 0.12 0.13
-7.4: 0.65 0.01 0.00 0.00 0.00 0.00 0.00 0.53 0.00 0.33 0.33
-7.2: 1.15 0.02 0.00 0.00 0.00 0.00 0.00 0.94 0.00 0.57 0.58
-7.0: 0.58 0.01 0.00 0.00 0.00 0.00 0.00 0.49 0.00 0.29 0.29
-6.8: 0.10 0.01 0.00 0.00 0.00 0.00 0.00 0.05 0.00 0.05 0.05
-6.6: 0.14 0.03 0.00 0.00 0.00 0.00 0.00 0.01 0.00 0.07 0.07
-6.4: 0.11 0.02 0.00 0.00 0.00 0.00 0.00 0.01 0.00 0.06 0.06
-6.2: 0.09 0.02 0.00 0.00 0.00 0.00 0.00 0.01 0.00 0.04 0.04
-6.0: 0.12 0.02 0.00 0.00 0.00 0.00 0.00 0.01 0.00 0.06 0.06
-5.8: 0.11 0.02 0.00 0.00 0.00 0.00 0.00 0.01 0.00 0.06 0.06
-5.6: 0.05 0.01 0.00 0.00 0.00 0.00 0.00 0.00 0.00 0.03 0.02
-5.4: 0.05 0.02 0.00 0.00 0.00 0.00 0.00 0.00 0.00 0.04 0.02
-5.2: 0.30 0.10 0.00 0.00 0.00 0.00 0.00 0.00 0.00 0.16 0.14
-5.0: 0.51 0.17 0.00 0.00 0.00 0.00 0.00 0.00 0.01 0.25 0.26
-4.8: 0.63 0.21 0.00 0.00 0.00 0.00 0.00 0.01 0.01 0.32 0.31
-4.6: 0.77 0.25 0.00 0.00 0.00 0.00 0.00 0.01 0.01 0.39 0.37
-4.4: 1.01 0.34 0.00 0.00 0.00 0.01 0.00 0.01 0.01 0.52 0.50
-4.2: 1.30 0.45 0.01 0.00 0.00 0.01 0.00 0.01 0.00 0.63 0.67
-4.0: 1.46 0.51 0.01 0.00 0.00 0.00 0.00 0.02 0.00 0.72 0.74
-3.8: 1.85 0.66 0.01 0.00 0.00 0.00 0.00 0.03 0.00 0.93 0.92
-3.6: 2.16 0.80 0.00 0.00 0.00 0.00 0.01 0.04 0.00 1.08 1.08
-3.4: 2.50 0.97 0.00 0.00 0.00 0.00 0.01 0.03 0.00 1.25 1.25
-3.2: 2.37 0.95 0.00 0.00 0.00 0.00 0.00 0.02 0.00 1.18 1.19
-3.0: 1.44 0.59 0.00 0.00 0.00 0.00 0.00 0.03 0.00 0.72 0.72
-2.8: 0.41 0.16 0.00 0.00 0.00 0.00 0.00 0.03 0.00 0.20 0.21
-2.6: 0.23 0.08 0.00 0.00 0.00 0.00 0.00 0.03 0.00 0.11 0.12
-2.4: 0.05 0.02 0.00 0.00 0.00 0.00 0.00 0.00 0.00 0.02 0.02
-2.2: 0.14 0.05 0.00 0.00 0.00 0.00 0.00 0.01 0.00 0.07 0.07
-2.0: 0.15 0.05 0.00 0.00 0.00 0.00 0.00 0.02 0.00 0.08 0.08
-1.8: 0.03 0.01 0.00 0.00 0.00 0.00 0.00 0.00 0.00 0.01 0.01
-0.8: 0.09 0.00 0.00 0.00 0.08 0.00 0.00 0.00 0.00 0.09 0.00
-0.6: 0.35 0.00 0.00 0.00 0.33 0.00 0.00 0.00 0.00 0.35 0.00
-0.4: 0.44 0.00 0.00 0.00 0.41 0.00 0.00 0.00 0.00 0.44 0.00
-0.2: 0.20 0.01 0.00 0.00 0.16 0.00 0.00 0.00 0.00 0.18 0.02
0.0: 0.13 0.00 0.00 0.00 0.11 0.00 0.00 0.00 0.00 0.12 0.01
0.2: 0.03 0.00 0.00 0.00 0.01 0.00 0.00 0.00 0.00 0.02 0.01
0.4: 0.08 0.01 0.00 0.00 0.00 0.00 0.00 0.00 0.00 0.04 0.04
0.6: 0.02 0.00 0.00 0.00 0.00 0.00 0.00 0.00 0.00 0.01 0.01
0.8: 0.08 0.01 0.00 0.00 0.00 0.00 0.00 0.00 0.00 0.04 0.04
1.0: 0.08 0.01 0.00 0.00 0.00 0.00 0.00 0.00 0.00 0.04 0.04
1.2: 0.09 0.02 0.00 0.00 0.00 0.00 0.00 0.00 0.00 0.05 0.05
1.4: 0.07 0.01 0.00 0.00 0.00 0.00 0.00 0.00 0.00 0.03 0.04
1.6: 0.09 0.02 0.00 0.00 0.00 0.00 0.00 0.00 0.00 0.04 0.04
1.8: 0.01 0.00 0.00 0.00 0.00 0.00 0.00 0.00 0.00 0.01 0.01
2.0: 0.03 0.01 0.00 0.00 0.00 0.00 0.00 0.00 0.00 0.02 0.02
2.2: 0.02 0.00 0.00 0.00 0.00 0.00 0.00 0.00 0.00 0.01 0.01
2.8: 0.07 0.00 0.00 0.00 0.00 0.00 0.00 0.00 0.02 0.05 0.02
3.0: 0.31 0.02 0.00 0.03 0.00 0.01 0.00 0.00 0.06 0.20 0.11
3.2: 0.45 0.03 0.00 0.04 0.00 0.01 0.00 0.00 0.09 0.28 0.17
3.4: 0.31 0.02 0.00 0.02 0.00 0.01 0.00 0.00 0.05 0.17 0.14
3.6: 0.36 0.02 0.01 0.05 0.00 0.02 0.01 0.00 0.03 0.19 0.17
3.8: 0.34 0.02 0.01 0.04 0.00 0.03 0.01 0.00 0.01 0.17 0.17
4.0: 0.50 0.01 0.02 0.02 0.00 0.10 0.02 0.00 0.01 0.23 0.27
4.2: 0.70 0.02 0.02 0.03 0.00 0.16 0.03 0.00 0.00 0.31 0.39
4.4: 0.72 0.02 0.04 0.02 0.00 0.08 0.05 0.00 0.00 0.34 0.38
4.6: 0.88 0.03 0.07 0.02 0.01 0.05 0.08 0.00 0.00 0.44 0.44
4.8: 0.97 0.03 0.06 0.02 0.01 0.05 0.10 0.00 0.00 0.48 0.49
5.0: 0.99 0.04 0.05 0.02 0.02 0.05 0.11 0.00 0.01 0.47 0.52
5.2: 0.93 0.03 0.03 0.02 0.04 0.04 0.11 0.00 0.01 0.41 0.52

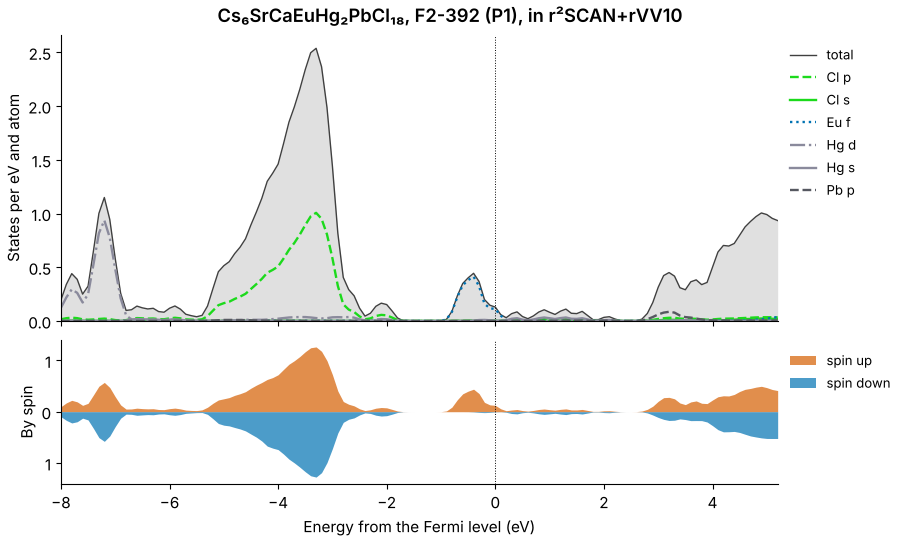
Density of states of F2-392, smeared by 0.1 eV. It is a metal. No bands along a path were calculated for this cell of 60 atoms.

F2-721, an ordering of polymorph F2, has 60 atoms in the cell that was calculated.
The relaxation didn't finish. Its last structure:
P1; a 7.552, b 13.302, c 20.669, α 94.8, β 100.5, γ 106.5
Cs 0.691 0.890 0.543
Cs 0.145 0.629 0.641
Cs 0.385 0.871 0.874
Cs 0.780 0.612 0.950
Cs 0.560 0.385 0.723
Cs 0.961 0.138 0.802
Cs 0.187 0.363 0.033
Cs 0.653 0.132 0.130
Cs 0.884 0.359 0.364
Cs 0.309 0.124 0.445
Cs 0.075 0.894 0.213
Cs 0.435 0.626 0.287
Sr 0.505 0.501 0.503
Sr 0.067 0.747 0.420
Ca 0.759 0.748 0.753
Ca 0.420 0.752 0.083
Eu 0.928 0.256 0.583
Eu 0.008 0.996 0.001
Hg 0.171 0.500 0.839
Hg 0.586 0.255 0.917
Hg 0.672 0.996 0.331
Hg 0.261 0.257 0.249
Pb 0.335 0.008 0.670
Pb 0.824 0.508 0.161
Cl 0.043 0.379 0.707
Cl 0.282 0.334 0.557
Cl 0.807 0.413 0.527
Cl 0.576 0.162 0.609
Cl 0.292 0.635 0.961
Cl 0.038 0.099 0.643
Cl 0.198 0.883 0.541
Cl 0.884 0.371 0.879
Cl 0.381 0.383 0.875
Cl 0.271 0.140 0.951
Cl 0.468 0.131 0.795
Cl 0.760 0.110 0.965
Cl 0.881 0.869 0.877
Cl 0.079 0.855 0.720
Cl 0.593 0.890 0.707
Cl 0.457 0.633 0.794
Cl 0.633 0.625 0.632
Cl 0.952 0.616 0.797
Cl 0.556 0.871 0.206
Cl 0.760 0.843 0.052
Cl 0.297 0.908 0.036
Cl 0.079 0.667 0.115
Cl 0.814 0.130 0.459
Cl 0.522 0.589 0.129
Cl 0.705 0.374 0.041
Cl 0.394 0.865 0.378
Cl 0.912 0.906 0.365
Cl 0.707 0.672 0.447
Cl 0.943 0.626 0.292
Cl 0.204 0.589 0.472
Cl 0.391 0.375 0.375
Cl 0.555 0.349 0.215
Cl 0.073 0.388 0.202
Cl 0.992 0.138 0.285
Cl 0.138 0.123 0.124
Cl 0.489 0.114 0.294
Cs has 8 to 11 Cl at 3.43–4.17 Å (uncounted ones from 4.13); Sr has 6 Cl at 2.80–2.91 Å; Ca has 6 Cl at 2.67–2.75 Å; Eu has 6 Cl at 2.75–2.80 Å; Hg has 5 or 6 Cl at 2.45–2.91 Å (uncounted ones from 2.98); Pb has 6 Cl at 2.78–2.93 Å.
By those neighbours, the Cs polyhedra share corners, edges and faces with one another and form a three-dimensional network; the Sr polyhedra share corners with one another and form chains; no two Ca share an anion; no two Eu share an anion; the Hg polyhedra share corners with one another and form isolated groups and chains; no two Pb share an anion. All the bonds between cations and anions together form a three-dimensional network.
Volume 32.30 Å³/atom. Energy +8.4 meV/atom above DFT's lowest, where the learned potential had +5.0 above its own lowest of these.
On the final k-mesh, 3×2×1, the largest force is 0.075 eV/Å.
It is a metal, with 0.133 states per eV and atom at the Fermi level (0.116 up and 0.018 down), whose weight in the atoms' spheres is 82% Eu f, 10% Hg s and 5% Cl p.
The net moment's size is 13.34 μB for the 60 atoms, with Eu 6.24 to 6.27 in the atoms' spheres.
The relaxation and the bands in r²SCAN+rVV10 took 1581 s on 60 CPU cores (AMD EPYC), not counting earlier runs of it.

F3-1, one ordering of polymorph F3, has 60 atoms in the cell that was calculated.
Its relaxation, from the learned potential's structure, with the volume in Å³/atom, the pressure in GPa, the largest force in eV/Å and the energy in meV/atom above the last step's:
32.088 +0.48 0.640 +7.69
32.734 +0.03 0.619 +8.68
31.905 +0.48 0.479 +3.21
31.905 +0.45 0.477 +3.21
32.548 -0.05 0.470 +3.76
31.905 +0.45 0.477 +3.21
32.548 -0.04 0.463 +3.77
31.985 +0.19 0.149 -0.56
32.043 +0.05 0.178 -0.78
32.043 +0.05 0.067 -0.71
32.688 -0.43 0.091 +0.28
31.994 +0.11 0.150 -1.00
32.024 +0.05 0.154 0.00
The relaxation didn't finish. Its last structure:
P1; a 10.705, b 10.978, c 18.042, α 107.7, β 107.2, γ 90.0
Cs 0.999 0.479 0.000
Cs 0.999 0.021 0.000
Cs 0.158 0.182 0.317
Cs 0.499 0.019 0.000
Cs 0.338 0.850 0.679
Cs 0.341 0.329 0.685
Cs 0.499 0.479 0.000
Cs 0.844 0.329 0.689
Cs 0.661 0.170 0.320
Cs 0.657 0.644 0.314
Cs 0.841 0.865 0.682
Cs 0.155 0.640 0.311
Sr 0.328 0.830 0.159
Sr 0.671 0.671 0.841
Ca 0.834 0.833 0.164
Ca 0.165 0.669 0.836
Eu 0.005 0.501 0.504
Eu 0.994 0.997 0.496
Hg 0.830 0.331 0.162
Hg 0.168 0.168 0.837
Hg 0.332 0.331 0.163
Hg 0.667 0.169 0.837
Pb 0.499 0.997 0.497
Pb 0.500 0.499 0.502
Cl 0.428 0.685 0.873
Cl 0.571 0.811 0.127
Cl 0.909 0.416 0.333
Cl 0.868 0.911 0.329
Cl 0.748 0.247 0.997
Cl 0.821 0.755 0.006
Cl 0.234 0.920 0.485
Cl 0.097 0.860 0.206
Cl 0.334 0.088 0.163
Cl 0.327 0.574 0.159
Cl 0.829 0.081 0.166
Cl 0.833 0.583 0.162
Cl 0.757 0.079 0.511
Cl 0.925 0.168 0.838
Cl 0.177 0.749 0.993
Cl 0.250 0.249 0.002
Cl 0.131 0.583 0.671
Cl 0.090 0.084 0.667
Cl 0.587 0.331 0.161
Cl 0.412 0.170 0.839
Cl 0.671 0.414 0.840
Cl 0.664 0.925 0.836
Cl 0.165 0.421 0.837
Cl 0.169 0.915 0.834
Cl 0.073 0.329 0.161
Cl 0.242 0.568 0.489
Cl 0.582 0.090 0.675
Cl 0.532 0.582 0.670
Cl 0.466 0.911 0.330
Cl 0.417 0.414 0.324
Cl 0.901 0.654 0.794
Cl 0.764 0.435 0.515
Cl 0.939 0.750 0.503
Cl 0.059 0.246 0.496
Cl 0.574 0.749 0.503
Cl 0.424 0.246 0.497
Cs has 8 or 10 Cl at 3.40–4.29 Å (uncounted ones from 4.29); Sr has 6 Cl at 2.80–2.84 Å; Ca has 6 Cl at 2.67–2.74 Å; Eu has 6 Cl at 2.75–2.83 Å; Hg has 6 Cl at 2.60–2.79 Å; Pb has 6 Cl at 2.80–2.91 Å.
By those neighbours, the Cs polyhedra share corners, edges and faces with one another and form a three-dimensional network; no two Sr share an anion; no two Ca share an anion; the Eu polyhedra share corners with one another and form chains; the Hg polyhedra share corners with one another and form chains; the Pb polyhedra share corners with one another and form chains. All the bonds between cations and anions together form a three-dimensional network.

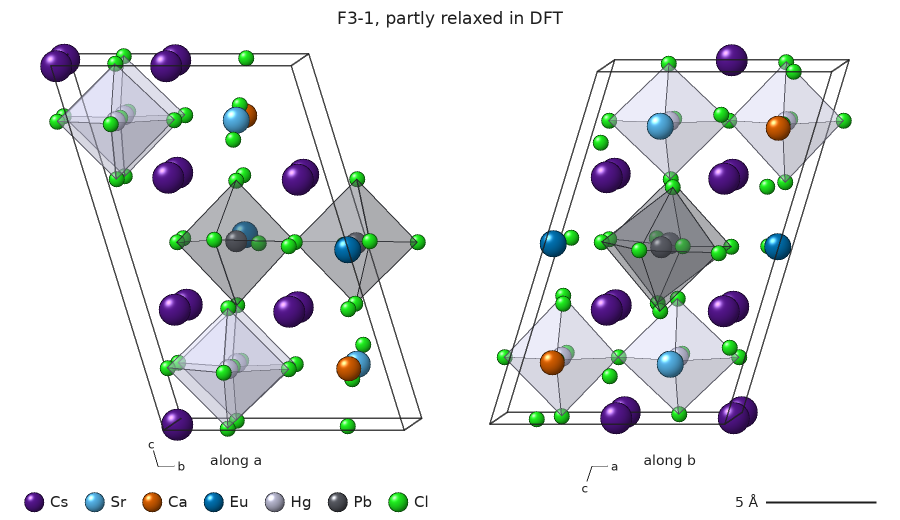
F3-1, partly relaxed in DFT, seen along a (left) and along b (right), with its conventional cell outlined. Polyhedra are drawn round Hg and Pb, and the bonds of Cs, Sr, Ca and Eu are left out.

Volume 31.99 Å³/atom. Energy +4.2 meV/atom above DFT's lowest, where the learned potential had +2.2 above its own lowest of these.
On the final k-mesh, 2×2×2, the largest force is 0.032 eV/Å.
It is a metal, with 0.132 states per eV and atom at the Fermi level (0.117 up and 0.015 down), whose weight in the atoms' spheres is 84% Eu f, 9% Hg s and 5% Cl p.
The net moment's size is 13.34 μB for the 60 atoms, with Eu 6.25 in the atoms' spheres.
The relaxation and the bands in r²SCAN+rVV10 took 4279 s on 60 CPU cores (AMD EPYC), not counting earlier runs of it.
The density of states per eV and atom, smeared by 0.1 eV, against the energy in eV from the Fermi level. An orbital's share counts only what lies in the atoms' spheres. Energies with no states are left out. Columns: total, Cl p, Ca d, Sr d, Cs d, Eu f, Hg d, Pb p, up, down.
-8.0: 0.13 0.01 0.00 0.00 0.00 0.00 0.08 0.00 0.07 0.07
-7.8: 0.31 0.02 0.00 0.00 0.00 0.00 0.20 0.00 0.16 0.16
-7.6: 0.30 0.02 0.00 0.00 0.00 0.00 0.21 0.00 0.15 0.15
-7.4: 0.48 0.02 0.00 0.00 0.00 0.00 0.37 0.00 0.24 0.24
-7.2: 1.58 0.02 0.00 0.00 0.00 0.00 1.31 0.00 0.79 0.79
-7.0: 0.46 0.01 0.00 0.00 0.00 0.00 0.38 0.00 0.23 0.23
-6.8: 0.07 0.01 0.00 0.00 0.00 0.00 0.02 0.00 0.04 0.04
-6.6: 0.14 0.03 0.00 0.00 0.00 0.00 0.01 0.00 0.07 0.07
-6.4: 0.05 0.01 0.00 0.00 0.00 0.00 0.00 0.00 0.02 0.02
-6.2: 0.11 0.02 0.00 0.00 0.00 0.00 0.01 0.00 0.06 0.06
-6.0: 0.12 0.03 0.00 0.00 0.00 0.00 0.01 0.00 0.06 0.06
-5.8: 0.01 0.00 0.00 0.00 0.00 0.00 0.00 0.00 0.00 0.00
-5.6: 0.02 0.00 0.00 0.00 0.00 0.00 0.01 0.00 0.01 0.01
-5.4: 0.08 0.01 0.00 0.00 0.00 0.00 0.02 0.00 0.04 0.04
-5.2: 0.18 0.05 0.00 0.00 0.00 0.00 0.01 0.01 0.11 0.08
-5.0: 0.51 0.16 0.00 0.00 0.00 0.00 0.00 0.01 0.25 0.26
-4.8: 0.55 0.18 0.00 0.00 0.00 0.00 0.00 0.01 0.28 0.27
-4.6: 0.48 0.16 0.00 0.00 0.00 0.00 0.00 0.01 0.25 0.23
-4.4: 0.78 0.26 0.00 0.00 0.00 0.00 0.01 0.01 0.40 0.39
-4.2: 1.12 0.38 0.01 0.01 0.00 0.00 0.01 0.00 0.56 0.55
-4.0: 1.47 0.51 0.01 0.01 0.00 0.00 0.02 0.00 0.73 0.75
-3.8: 1.69 0.59 0.01 0.01 0.00 0.00 0.03 0.00 0.84 0.85
-3.6: 2.19 0.80 0.00 0.00 0.01 0.00 0.04 0.00 1.09 1.09
-3.4: 2.47 0.94 0.00 0.00 0.01 0.00 0.04 0.00 1.23 1.24
-3.2: 2.54 1.01 0.00 0.00 0.00 0.00 0.03 0.00 1.27 1.27
-3.0: 1.90 0.77 0.00 0.00 0.00 0.00 0.02 0.00 0.94 0.96
-2.8: 0.75 0.30 0.00 0.00 0.00 0.00 0.03 0.00 0.37 0.37
-2.6: 0.34 0.12 0.00 0.00 0.00 0.00 0.04 0.00 0.17 0.17
-2.4: 0.16 0.06 0.00 0.00 0.00 0.00 0.02 0.00 0.08 0.08
-2.2: 0.14 0.05 0.00 0.00 0.00 0.00 0.02 0.00 0.07 0.07
-2.0: 0.08 0.03 0.00 0.00 0.00 0.00 0.01 0.00 0.04 0.04
-1.8: 0.06 0.02 0.00 0.00 0.00 0.00 0.00 0.00 0.03 0.03
-1.6: 0.01 0.00 0.00 0.00 0.00 0.00 0.00 0.00 0.00 0.00
-1.0: 0.01 0.00 0.00 0.00 0.00 0.01 0.00 0.00 0.01 0.00
-0.8: 0.14 0.00 0.00 0.00 0.00 0.14 0.00 0.00 0.14 0.00
-0.6: 0.35 0.00 0.00 0.00 0.00 0.33 0.00 0.00 0.35 0.00
-0.4: 0.38 0.00 0.00 0.00 0.00 0.36 0.00 0.00 0.38 0.00
-0.2: 0.20 0.01 0.00 0.00 0.00 0.16 0.00 0.00 0.19 0.02
0.0: 0.15 0.01 0.00 0.00 0.00 0.11 0.00 0.00 0.13 0.02
0.2: 0.02 0.00 0.00 0.00 0.00 0.01 0.00 0.00 0.02 0.01
0.4: 0.05 0.01 0.00 0.00 0.00 0.00 0.00 0.00 0.02 0.02
0.6: 0.10 0.02 0.00 0.00 0.00 0.00 0.00 0.00 0.05 0.05
0.8: 0.06 0.01 0.00 0.00 0.00 0.00 0.00 0.00 0.03 0.03
1.0: 0.04 0.01 0.00 0.00 0.00 0.00 0.00 0.00 0.02 0.02
1.2: 0.06 0.01 0.00 0.00 0.00 0.00 0.00 0.00 0.03 0.03
1.4: 0.10 0.02 0.00 0.00 0.00 0.00 0.00 0.00 0.05 0.05
1.6: 0.02 0.00 0.00 0.00 0.00 0.00 0.00 0.00 0.01 0.01
1.8: 0.05 0.01 0.00 0.00 0.00 0.00 0.00 0.00 0.03 0.03
2.0: 0.02 0.00 0.00 0.00 0.00 0.00 0.00 0.00 0.01 0.01
2.2: 0.09 0.01 0.00 0.00 0.00 0.00 0.00 0.02 0.05 0.05
2.4: 0.07 0.01 0.00 0.00 0.00 0.00 0.00 0.01 0.03 0.03
2.6: 0.02 0.00 0.00 0.00 0.00 0.00 0.00 0.00 0.02 0.00
2.8: 0.06 0.00 0.00 0.00 0.00 0.00 0.00 0.02 0.04 0.02
3.0: 0.16 0.01 0.00 0.00 0.00 0.00 0.00 0.04 0.10 0.07
3.2: 0.30 0.02 0.00 0.00 0.00 0.00 0.00 0.07 0.17 0.13
3.4: 0.38 0.03 0.00 0.00 0.00 0.00 0.00 0.07 0.22 0.15
3.6: 0.29 0.02 0.00 0.00 0.00 0.00 0.00 0.03 0.20 0.09
3.8: 0.20 0.01 0.01 0.00 0.00 0.00 0.00 0.01 0.14 0.06
4.0: 0.32 0.01 0.03 0.01 0.01 0.00 0.00 0.00 0.11 0.21
4.2: 0.58 0.02 0.09 0.03 0.03 0.00 0.00 0.00 0.22 0.36
4.4: 0.83 0.02 0.14 0.05 0.05 0.00 0.00 0.01 0.41 0.42
4.6: 1.00 0.03 0.09 0.07 0.07 0.00 0.00 0.01 0.48 0.52
4.8: 0.97 0.03 0.07 0.07 0.08 0.01 0.00 0.01 0.47 0.50
5.0: 1.00 0.04 0.05 0.04 0.11 0.02 0.00 0.01 0.48 0.51
5.2: 1.10 0.04 0.05 0.03 0.13 0.03 0.00 0.01 0.55 0.55

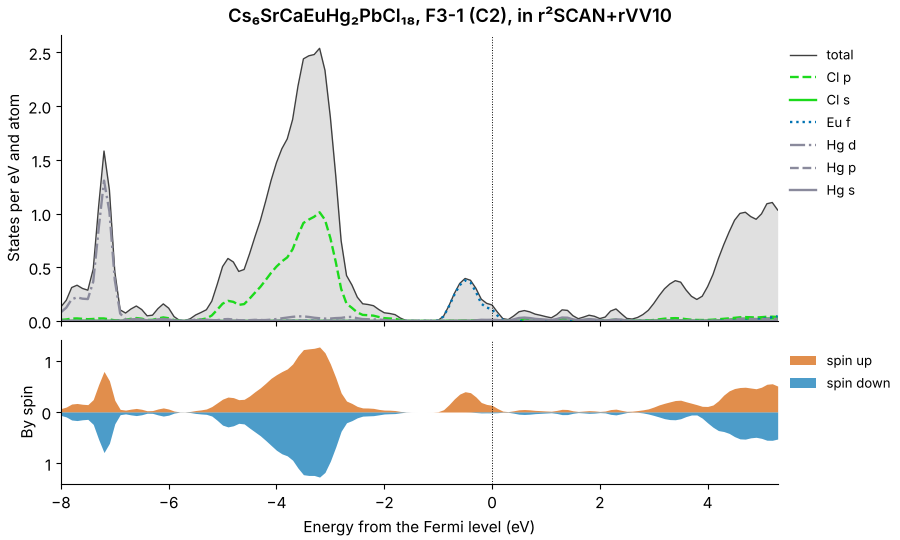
Density of states of F3-1, smeared by 0.1 eV. It is a metal. No bands along a path were calculated for this cell of 60 atoms.

F3-1010, an ordering of polymorph F3, has 60 atoms in the cell that was calculated.
The relaxation didn't finish. Its last structure:
P1; a 10.819, b 10.824, c 18.194, α 72.9, β 72.9, γ 89.9
Cs 0.000 0.516 0.992
Cs 0.999 0.990 0.995
Cs 0.837 0.827 0.330
Cs 0.506 0.991 0.995
Cs 0.661 0.152 0.681
Cs 0.658 0.666 0.684
Cs 0.510 0.524 0.991
Cs 0.148 0.669 0.683
Cs 0.338 0.832 0.324
Cs 0.338 0.339 0.322
Cs 0.155 0.145 0.682
Cs 0.847 0.347 0.318
Sr 0.498 0.004 0.498
Sr 0.331 0.333 0.835
Ca 0.665 0.664 0.170
Ca 0.501 0.500 0.501
Eu 0.669 0.168 0.161
Eu 0.998 0.496 0.506
Hg 0.830 0.833 0.836
Hg 0.332 0.835 0.832
Hg 0.169 0.167 0.162
Hg 0.831 0.332 0.836
Pb 0.170 0.667 0.163
Pb 0.001 0.003 0.497
Cl 0.581 0.835 0.835
Cl 0.426 0.642 0.163
Cl 0.555 0.088 0.327
Cl 0.577 0.583 0.334
Cl 0.794 0.250 0.998
Cl 0.748 0.748 0.005
Cl 0.753 0.446 0.491
Cl 0.907 0.690 0.171
Cl 0.197 0.928 0.162
Cl 0.148 0.410 0.160
Cl 0.639 0.912 0.166
Cl 0.691 0.420 0.166
Cl 0.249 0.555 0.510
Cl 0.084 0.342 0.812
Cl 0.252 0.754 0.996
Cl 0.202 0.244 0.006
Cl 0.417 0.916 0.671
Cl 0.444 0.418 0.664
Cl 0.429 0.207 0.137
Cl 0.577 0.322 0.860
Cl 0.831 0.581 0.836
Cl 0.829 0.084 0.837
Cl 0.329 0.590 0.837
Cl 0.331 0.074 0.836
Cl 0.907 0.133 0.187
Cl 0.754 0.077 0.487
Cl 0.885 0.412 0.671
Cl 0.912 0.920 0.667
Cl 0.090 0.584 0.338
Cl 0.115 0.092 0.320
Cl 0.081 0.833 0.836
Cl 0.246 0.929 0.505
Cl 0.435 0.259 0.501
Cl 0.560 0.745 0.498
Cl 0.071 0.255 0.500
Cl 0.933 0.744 0.505
Cs has 9 to 12 Cl at 3.45–4.28 Å (uncounted ones from 4.17); Sr has 6 Cl at 2.79–2.88 Å; Ca has 6 Cl at 2.64–2.76 Å; Eu has 6 Cl at 2.73–2.81 Å; Hg has 6 Cl at 2.61–2.80 Å; Pb has 6 Cl at 2.77–2.94 Å.
By those neighbours, the Cs polyhedra share corners, edges and faces with one another and form a three-dimensional network; no two Sr share an anion; the Ca polyhedra share corners with one another and form isolated groups; no two Eu share an anion; the Hg polyhedra share corners with one another and form isolated groups and sheets; no two Pb share an anion. All the bonds between cations and anions together form a three-dimensional network.
Volume 32.30 Å³/atom. Energy +9.6 meV/atom above DFT's lowest, where the learned potential had +8.1 above its own lowest of these.
On the final k-mesh, 2×2×2, the largest force is 0.117 eV/Å.
It is a metal, with 0.148 states per eV and atom at the Fermi level (0.126 up and 0.022 down), whose weight in the atoms' spheres is 79% Eu f, 11% Hg s and 6% Cl p.
The net moment's size is 13.41 μB for the 60 atoms, with Eu 6.28 in the atoms' spheres.
The relaxation and the bands in r²SCAN+rVV10 took 9656 s on 60 CPU cores (AMD EPYC), not counting earlier runs of it.

F3-32, an ordering of polymorph F3, has 60 atoms in the cell that was calculated.
Its relaxation, from the learned potential's structure, with the volume in Å³/atom, the pressure in GPa, the largest force in eV/Å and the energy in meV/atom above the last step's:
31.832 +0.75 1.099 +25.08
32.473 +0.18 1.093 +25.43
31.824 +0.65 0.804 +14.93
31.824 +0.66 0.806 +14.93
32.464 +0.04 0.803 +15.02
31.824 +0.66 0.806 +14.93
32.464 +0.07 0.797 +15.01
31.909 +0.46 0.485 +7.10
31.956 +0.34 0.301 +3.67
32.076 +0.16 0.156 +1.44
32.175 +0.02 0.149 +0.28
32.260 -0.13 0.165 0.00
The relaxation didn't finish. Its last structure:
P1; a 10.796, b 10.822, c 18.219, α 107.1, β 107.1, γ 90.0
Cs 0.007 0.503 0.015
Cs 0.006 0.012 0.015
Cs 0.154 0.154 0.312
Cs 0.503 0.009 0.008
Cs 0.337 0.841 0.673
Cs 0.343 0.344 0.687
Cs 0.507 0.502 0.015
Cs 0.845 0.339 0.684
Cs 0.655 0.152 0.310
Cs 0.653 0.656 0.309
Cs 0.840 0.847 0.672
Cs 0.152 0.652 0.308
Sr 0.668 0.671 0.838
Sr 0.500 0.001 0.498
Ca 0.165 0.670 0.837
Ca 0.670 0.169 0.836
Eu 0.999 0.499 0.500
Eu 0.495 0.499 0.498
Hg 0.830 0.833 0.165
Hg 0.328 0.832 0.162
Hg 0.830 0.332 0.164
Hg 0.332 0.334 0.168
Pb 0.001 0.999 0.496
Pb 0.172 0.170 0.840
Cl 0.417 0.642 0.853
Cl 0.572 0.828 0.152
Cl 0.904 0.412 0.332
Cl 0.898 0.912 0.323
Cl 0.764 0.247 0.000
Cl 0.786 0.755 0.007
Cl 0.247 0.911 0.489
Cl 0.088 0.837 0.173
Cl 0.332 0.082 0.164
Cl 0.332 0.582 0.163
Cl 0.830 0.082 0.164
Cl 0.829 0.581 0.163
Cl 0.753 0.084 0.503
Cl 0.907 0.132 0.826
Cl 0.213 0.753 0.999
Cl 0.243 0.252 0.008
Cl 0.105 0.586 0.669
Cl 0.097 0.082 0.667
Cl 0.582 0.328 0.163
Cl 0.433 0.211 0.849
Cl 0.699 0.413 0.837
Cl 0.631 0.925 0.834
Cl 0.137 0.427 0.838
Cl 0.205 0.910 0.834
Cl 0.081 0.333 0.170
Cl 0.243 0.570 0.491
Cl 0.574 0.088 0.672
Cl 0.560 0.583 0.665
Cl 0.427 0.913 0.325
Cl 0.424 0.414 0.330
Cl 0.911 0.685 0.812
Cl 0.750 0.431 0.506
Cl 0.922 0.744 0.496
Cl 0.078 0.255 0.500
Cl 0.571 0.746 0.499
Cl 0.419 0.254 0.498
Cs has 8 to 12 Cl at 3.42–4.34 Å (uncounted ones from 4.11); Sr has 6 Cl at 2.80–2.88 Å; Ca has 6 Cl at 2.65–2.79 Å; Eu has 6 Cl at 2.77–2.82 Å; Hg has 6 Cl at 2.63–2.79 Å; Pb has 6 Cl at 2.79–2.90 Å.
By those neighbours, the Cs polyhedra share corners, edges and faces with one another and form a three-dimensional network; no two Sr share an anion; no two Ca share an anion; the Eu polyhedra share corners with one another and form chains; the Hg polyhedra share corners with one another and form sheets; the Pb polyhedra share corners with one another and form isolated groups. All the bonds between cations and anions together form a three-dimensional network.

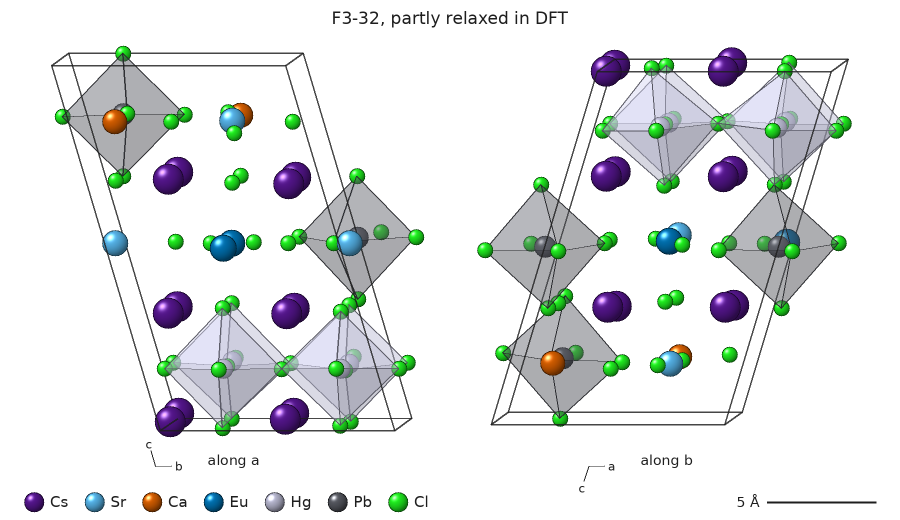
F3-32, partly relaxed in DFT, seen along a (left) and along b (right), with its conventional cell outlined. Polyhedra are drawn round Hg and Pb, and the bonds of Cs, Sr, Ca and Eu are left out.

Volume 32.26 Å³/atom. Energy +4.1 meV/atom above DFT's lowest, where the learned potential had +3.5 above its own lowest of these.
On the final k-mesh, 2×2×2, the largest force is 0.105 eV/Å.
It is a metal, with 0.148 states per eV and atom at the Fermi level (0.127 up and 0.022 down), whose weight in the atoms' spheres is 79% Eu f, 11% Hg s and 6% Cl p.
The net moment's size is 13.46 μB for the 60 atoms, with Eu 6.26 in the atoms' spheres.
The relaxation and the bands in r²SCAN+rVV10 took 10678 s on 60 CPU cores (AMD EPYC), not counting earlier runs of it.
The density of states per eV and atom, smeared by 0.1 eV, against the energy in eV from the Fermi level. An orbital's share counts only what lies in the atoms' spheres. Energies with no states are left out. Columns: total, Cl p, Hg d, Sr d, Ca d, Cs d, Eu d, Eu f, Pb p, up, down.
-8.0: 0.22 0.02 0.14 0.00 0.00 0.00 0.00 0.00 0.00 0.11 0.11
-7.8: 0.23 0.01 0.16 0.00 0.00 0.00 0.00 0.00 0.00 0.12 0.11
-7.6: 0.49 0.03 0.35 0.00 0.00 0.00 0.00 0.00 0.00 0.24 0.25
-7.4: 0.96 0.02 0.77 0.00 0.00 0.00 0.00 0.00 0.00 0.49 0.47
-7.2: 1.22 0.01 1.03 0.00 0.00 0.00 0.00 0.00 0.00 0.60 0.62
-7.0: 0.13 0.01 0.09 0.00 0.00 0.00 0.00 0.00 0.00 0.06 0.07
-6.8: 0.10 0.02 0.02 0.00 0.00 0.00 0.00 0.00 0.00 0.05 0.05
-6.6: 0.15 0.03 0.01 0.00 0.00 0.00 0.00 0.00 0.00 0.07 0.07
-6.4: 0.10 0.02 0.00 0.00 0.00 0.00 0.00 0.00 0.00 0.05 0.05
-6.2: 0.01 0.00 0.00 0.00 0.00 0.00 0.00 0.00 0.00 0.00 0.00
-5.8: 0.02 0.00 0.00 0.00 0.00 0.00 0.00 0.00 0.00 0.01 0.01
-5.6: 0.16 0.03 0.04 0.00 0.00 0.00 0.00 0.00 0.00 0.08 0.08
-5.4: 0.16 0.04 0.01 0.00 0.00 0.00 0.00 0.00 0.00 0.08 0.08
-5.2: 0.29 0.09 0.00 0.00 0.00 0.00 0.00 0.00 0.01 0.16 0.13
-5.0: 0.63 0.20 0.00 0.00 0.00 0.00 0.00 0.00 0.01 0.32 0.31
-4.8: 0.59 0.19 0.00 0.00 0.00 0.00 0.00 0.00 0.01 0.30 0.29
-4.6: 0.58 0.19 0.00 0.00 0.00 0.00 0.00 0.00 0.01 0.30 0.28
-4.4: 0.99 0.34 0.00 0.01 0.00 0.00 0.01 0.00 0.00 0.50 0.48
-4.2: 1.50 0.52 0.01 0.01 0.01 0.00 0.01 0.00 0.00 0.74 0.76
-4.0: 1.52 0.53 0.02 0.00 0.01 0.00 0.00 0.00 0.00 0.75 0.76
-3.8: 1.90 0.68 0.04 0.00 0.00 0.00 0.00 0.00 0.00 0.94 0.96
-3.6: 2.47 0.93 0.04 0.00 0.00 0.01 0.00 0.00 0.00 1.23 1.24
-3.4: 2.45 0.96 0.03 0.00 0.00 0.01 0.00 0.00 0.00 1.22 1.23
-3.2: 2.24 0.91 0.02 0.00 0.00 0.00 0.00 0.00 0.00 1.12 1.12
-3.0: 1.21 0.49 0.04 0.00 0.00 0.00 0.00 0.00 0.00 0.60 0.61
-2.8: 0.37 0.14 0.03 0.00 0.00 0.00 0.00 0.00 0.00 0.18 0.19
-2.6: 0.20 0.07 0.03 0.00 0.00 0.00 0.00 0.00 0.00 0.10 0.10
-2.4: 0.14 0.05 0.01 0.00 0.00 0.00 0.00 0.00 0.00 0.07 0.07
-2.2: 0.09 0.03 0.01 0.00 0.00 0.00 0.00 0.00 0.00 0.05 0.04
-2.0: 0.11 0.04 0.01 0.00 0.00 0.00 0.00 0.00 0.00 0.05 0.06
-1.8: 0.01 0.00 0.00 0.00 0.00 0.00 0.00 0.00 0.00 0.00 0.00
-0.8: 0.06 0.00 0.00 0.00 0.00 0.00 0.00 0.06 0.00 0.06 0.00
-0.6: 0.38 0.01 0.00 0.00 0.00 0.00 0.00 0.34 0.00 0.37 0.01
-0.4: 0.44 0.00 0.00 0.00 0.00 0.00 0.00 0.41 0.00 0.43 0.01
-0.2: 0.20 0.00 0.00 0.00 0.00 0.00 0.00 0.18 0.00 0.19 0.00
0.0: 0.15 0.01 0.00 0.00 0.00 0.00 0.00 0.11 0.00 0.13 0.02
0.2: 0.13 0.02 0.00 0.00 0.00 0.00 0.00 0.01 0.00 0.07 0.06
0.4: 0.03 0.00 0.00 0.00 0.00 0.00 0.00 0.00 0.00 0.01 0.01
0.6: 0.07 0.01 0.00 0.00 0.00 0.00 0.00 0.00 0.00 0.04 0.04
0.8: 0.08 0.01 0.00 0.00 0.00 0.00 0.00 0.00 0.00 0.04 0.04
1.0: 0.01 0.00 0.00 0.00 0.00 0.00 0.00 0.00 0.00 0.00 0.00
1.2: 0.02 0.00 0.00 0.00 0.00 0.00 0.00 0.00 0.00 0.01 0.01
1.4: 0.05 0.01 0.00 0.00 0.00 0.00 0.00 0.00 0.00 0.03 0.03
1.6: 0.06 0.01 0.00 0.00 0.00 0.00 0.00 0.00 0.00 0.03 0.03
1.8: 0.11 0.02 0.00 0.00 0.00 0.00 0.00 0.00 0.00 0.05 0.06
2.0: 0.01 0.00 0.00 0.00 0.00 0.00 0.00 0.00 0.00 0.00 0.01
2.4: 0.02 0.00 0.00 0.00 0.00 0.00 0.00 0.00 0.00 0.01 0.01
2.6: 0.10 0.01 0.00 0.00 0.00 0.00 0.00 0.00 0.03 0.06 0.04
2.8: 0.21 0.02 0.00 0.00 0.00 0.00 0.00 0.00 0.06 0.10 0.11
3.0: 0.29 0.02 0.00 0.00 0.01 0.00 0.01 0.00 0.07 0.16 0.13
3.2: 0.25 0.02 0.00 0.00 0.00 0.00 0.02 0.00 0.05 0.16 0.09
3.4: 0.34 0.02 0.00 0.00 0.00 0.00 0.06 0.00 0.03 0.27 0.07
3.6: 0.25 0.01 0.00 0.01 0.01 0.00 0.04 0.00 0.01 0.15 0.10
3.8: 0.28 0.01 0.00 0.01 0.03 0.01 0.02 0.00 0.01 0.13 0.15
4.0: 0.58 0.02 0.00 0.03 0.07 0.02 0.04 0.00 0.01 0.23 0.36
4.2: 0.75 0.02 0.00 0.04 0.12 0.04 0.03 0.00 0.01 0.34 0.41
4.4: 0.87 0.03 0.00 0.06 0.11 0.06 0.02 0.00 0.01 0.42 0.45
4.6: 0.89 0.03 0.00 0.06 0.06 0.08 0.02 0.01 0.01 0.43 0.46
4.8: 1.01 0.04 0.00 0.05 0.05 0.11 0.02 0.01 0.01 0.51 0.51
5.0: 1.14 0.04 0.00 0.05 0.05 0.13 0.02 0.02 0.01 0.55 0.59
5.2: 0.97 0.04 0.00 0.03 0.04 0.12 0.02 0.03 0.01 0.48 0.49

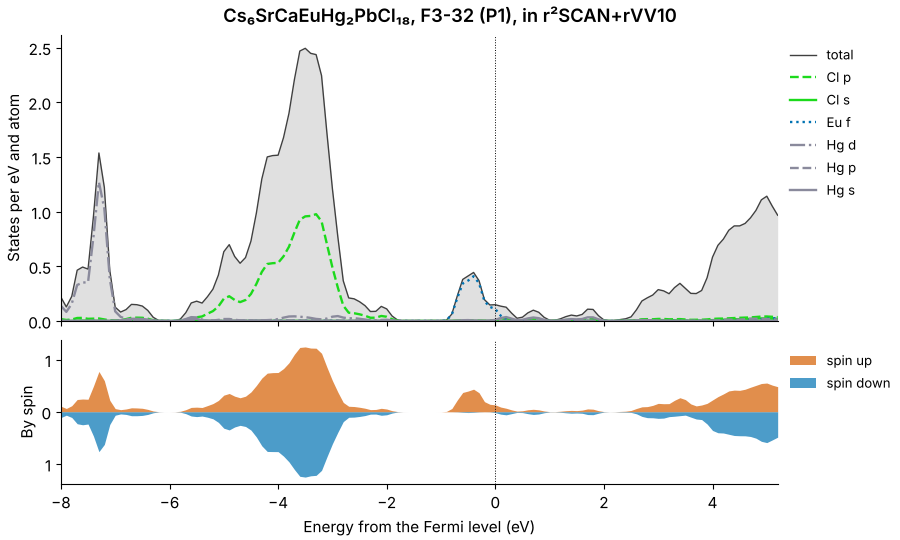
Density of states of F3-32, smeared by 0.1 eV. It is a metal. No bands along a path were calculated for this cell of 60 atoms.

F3-358, an ordering of polymorph F3, has 60 atoms in the cell that was calculated.
Its relaxation, from the learned potential's structure, with the volume in Å³/atom, the pressure in GPa, the largest force in eV/Å and the energy in meV/atom above the last step's:
32.039 +0.46 0.620 +8.07
31.402 +0.94 0.635 +9.02
31.996 +0.33 0.457 +3.15
32.302 -0.11 0.489 +0.77
31.942 +0.16 0.179 +0.45
31.980 +0.14 0.173 -0.50
31.980 +0.16 0.130 -0.51
32.624 -0.39 0.303 +0.36
32.091 0.00 0.152 -1.17
32.091 +0.02 0.041 -1.18
32.737 -0.53 0.168 0.00
The relaxation didn't finish. Its last structure:
P1; a 10.729, b 11.023, c 17.997, α 107.8, β 107.3, γ 90.1
Cs 0.009 0.499 0.016
Cs 0.005 0.009 0.008
Cs 0.170 0.189 0.330
Cs 0.506 0.030 0.011
Cs 0.330 0.803 0.656
Cs 0.333 0.347 0.662
Cs 0.514 0.503 0.020
Cs 0.825 0.363 0.655
Cs 0.661 0.190 0.328
Cs 0.662 0.639 0.330
Cs 0.821 0.800 0.649
Cs 0.171 0.641 0.331
Sr 0.165 0.162 0.830
Sr 0.500 0.998 0.495
Ca 0.339 0.837 0.171
Ca 0.670 0.664 0.835
Eu 0.664 0.162 0.830
Eu 0.998 0.000 0.497
Hg 0.335 0.335 0.168
Hg 0.837 0.335 0.170
Hg 0.498 0.498 0.497
Hg 0.999 0.498 0.496
Pb 0.836 0.837 0.170
Pb 0.169 0.665 0.839
Cl 0.430 0.235 0.853
Cl 0.583 0.334 0.167
Cl 0.486 0.917 0.329
Cl 0.417 0.415 0.331
Cl 0.205 0.750 0.008
Cl 0.241 0.253 0.005
Cl 0.250 0.498 0.495
Cl 0.088 0.337 0.171
Cl 0.838 0.092 0.168
Cl 0.835 0.580 0.173
Cl 0.332 0.083 0.168
Cl 0.340 0.590 0.171
Cl 0.744 0.496 0.495
Cl 0.906 0.715 0.821
Cl 0.766 0.250 0.001
Cl 0.791 0.743 0.998
Cl 0.524 0.077 0.666
Cl 0.576 0.584 0.667
Cl 0.560 0.826 0.128
Cl 0.434 0.612 0.846
Cl 0.097 0.410 0.828
Cl 0.229 0.916 0.837
Cl 0.716 0.412 0.829
Cl 0.619 0.912 0.836
Cl 0.114 0.853 0.209
Cl 0.221 0.974 0.450
Cl 0.084 0.581 0.658
Cl 0.148 0.076 0.661
Cl 0.918 0.416 0.336
Cl 0.839 0.921 0.337
Cl 0.903 0.089 0.816
Cl 0.779 0.033 0.551
Cl 0.500 0.742 0.496
Cl 0.497 0.256 0.500
Cl 0.994 0.748 0.494
Cl 0.003 0.250 0.499
Cs has 8 to 10 Cl at 3.39–4.28 Å (uncounted ones from 4.16); Sr has 6 Cl at 2.80–2.86 Å; Ca has 6 Cl at 2.68–2.79 Å; Eu has 6 Cl at 2.74–2.83 Å; Hg has 6 Cl at 2.62–2.79 Å; Pb has 6 Cl at 2.80–2.94 Å.
By those neighbours, the Cs polyhedra share corners, edges and faces with one another and form a three-dimensional network; no two Sr share an anion; no two Ca share an anion; no two Eu share an anion; the Hg polyhedra share corners with one another and form chains; no two Pb share an anion. All the bonds between cations and anions together form a three-dimensional network.

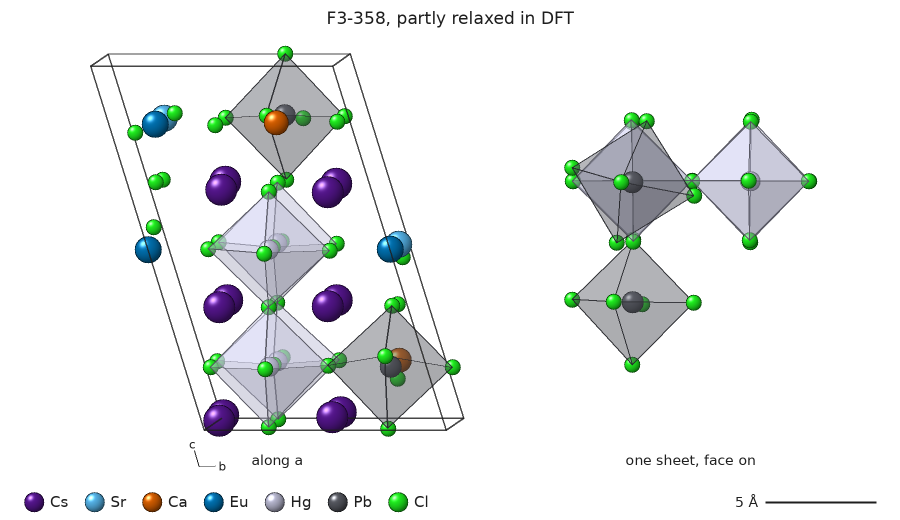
F3-358, partly relaxed in DFT, seen along a (left) and as one sheet, face on (right), with its conventional cell outlined. Polyhedra are drawn round Hg and Pb, and the bonds of Cs, Sr, Ca and Eu are left out.

Volume 32.09 Å³/atom. Energy +4.0 meV/atom above DFT's lowest, where the learned potential had +5.0 above its own lowest of these.
On the final k-mesh, 2×2×2, the largest force is 0.041 eV/Å.
It is a metal, with 0.131 states per eV and atom at the Fermi level (0.110 up and 0.022 down), whose weight in the atoms' spheres is 78% Eu f, 12% Hg s and 6% Cl p.
The net moment's size is 13.22 μB for the 60 atoms, with Eu 6.21 to 6.23 in the atoms' spheres.
The relaxation and the bands in r²SCAN+rVV10 took 18591 s on 60 CPU cores (Intel(R) Xeon(R) Processor), not counting earlier runs of it.
The density of states per eV and atom, smeared by 0.1 eV, against the energy in eV from the Fermi level. An orbital's share counts only what lies in the atoms' spheres. Energies with no states are left out. Columns: total, Cl p, Ca d, Sr d, Cs d, Eu d, Eu f, Hg d, Pb p, up, down.
-8.0: 0.10 0.01 0.00 0.00 0.00 0.00 0.00 0.06 0.00 0.05 0.05
-7.8: 0.17 0.01 0.00 0.00 0.00 0.00 0.00 0.11 0.00 0.09 0.09
-7.6: 0.31 0.02 0.00 0.00 0.00 0.00 0.00 0.21 0.00 0.16 0.16
-7.4: 0.33 0.02 0.00 0.00 0.00 0.00 0.00 0.23 0.00 0.17 0.17
-7.2: 0.78 0.02 0.00 0.00 0.00 0.00 0.00 0.61 0.00 0.39 0.39
-7.0: 1.48 0.02 0.00 0.00 0.00 0.00 0.00 1.24 0.00 0.74 0.74
-6.8: 0.18 0.01 0.00 0.00 0.00 0.00 0.00 0.14 0.00 0.09 0.09
-6.6: 0.10 0.02 0.00 0.00 0.00 0.00 0.00 0.01 0.00 0.05 0.05
-6.4: 0.12 0.02 0.00 0.00 0.00 0.00 0.00 0.01 0.00 0.06 0.06
-6.2: 0.05 0.01 0.00 0.00 0.00 0.00 0.00 0.00 0.00 0.03 0.02
-6.0: 0.15 0.03 0.00 0.00 0.00 0.00 0.00 0.01 0.00 0.07 0.07
-5.8: 0.06 0.01 0.00 0.00 0.00 0.00 0.00 0.00 0.00 0.03 0.03
-5.4: 0.05 0.01 0.00 0.00 0.00 0.00 0.00 0.01 0.00 0.03 0.02
-5.2: 0.08 0.02 0.00 0.00 0.00 0.00 0.00 0.01 0.00 0.04 0.04
-5.0: 0.30 0.09 0.00 0.00 0.00 0.00 0.00 0.01 0.01 0.16 0.14
-4.8: 0.61 0.19 0.00 0.00 0.00 0.00 0.00 0.00 0.01 0.31 0.30
-4.6: 0.54 0.17 0.00 0.00 0.00 0.00 0.00 0.00 0.01 0.27 0.27
-4.4: 0.62 0.21 0.00 0.00 0.00 0.00 0.00 0.00 0.01 0.32 0.30
-4.2: 0.87 0.30 0.00 0.01 0.00 0.01 0.00 0.01 0.00 0.44 0.42
-4.0: 1.18 0.40 0.00 0.01 0.00 0.01 0.00 0.01 0.00 0.59 0.59
-3.8: 1.59 0.55 0.01 0.01 0.00 0.00 0.00 0.02 0.00 0.79 0.80
-3.6: 1.94 0.69 0.01 0.00 0.00 0.00 0.00 0.04 0.00 0.95 0.98
-3.4: 2.44 0.91 0.00 0.00 0.01 0.00 0.00 0.04 0.00 1.22 1.22
-3.2: 2.49 0.97 0.00 0.00 0.01 0.00 0.00 0.03 0.00 1.25 1.24
-3.0: 2.46 0.99 0.00 0.00 0.00 0.00 0.00 0.02 0.00 1.22 1.24
-2.8: 1.38 0.56 0.00 0.00 0.00 0.00 0.00 0.03 0.00 0.68 0.70
-2.6: 0.39 0.15 0.00 0.00 0.00 0.00 0.00 0.03 0.00 0.19 0.19
-2.4: 0.18 0.06 0.00 0.00 0.00 0.00 0.00 0.02 0.00 0.09 0.09
-2.2: 0.16 0.06 0.00 0.00 0.00 0.00 0.00 0.01 0.00 0.08 0.08
-2.0: 0.17 0.06 0.00 0.00 0.00 0.00 0.00 0.01 0.00 0.08 0.09
-1.8: 0.07 0.03 0.00 0.00 0.00 0.00 0.00 0.01 0.00 0.04 0.04
-1.0: 0.01 0.00 0.00 0.00 0.00 0.00 0.01 0.00 0.00 0.01 0.00
-0.8: 0.24 0.00 0.00 0.00 0.00 0.00 0.23 0.00 0.00 0.24 0.00
-0.6: 0.32 0.00 0.00 0.00 0.00 0.00 0.30 0.00 0.00 0.32 0.00
-0.4: 0.38 0.00 0.00 0.00 0.00 0.00 0.36 0.00 0.00 0.38 0.00
-0.2: 0.11 0.00 0.00 0.00 0.00 0.00 0.08 0.00 0.00 0.10 0.01
0.0: 0.17 0.01 0.00 0.00 0.00 0.00 0.11 0.00 0.00 0.14 0.03
0.2: 0.02 0.00 0.00 0.00 0.00 0.00 0.01 0.00 0.00 0.02 0.00
0.4: 0.04 0.00 0.00 0.00 0.00 0.00 0.00 0.00 0.00 0.02 0.02
0.6: 0.08 0.01 0.00 0.00 0.00 0.00 0.00 0.00 0.00 0.04 0.04
0.8: 0.06 0.01 0.00 0.00 0.00 0.00 0.00 0.00 0.00 0.03 0.03
1.0: 0.07 0.01 0.00 0.00 0.00 0.00 0.00 0.00 0.00 0.03 0.03
1.2: 0.03 0.00 0.00 0.00 0.00 0.00 0.00 0.00 0.00 0.01 0.01
1.4: 0.09 0.01 0.00 0.00 0.00 0.00 0.00 0.00 0.00 0.04 0.04
1.6: 0.06 0.01 0.00 0.00 0.00 0.00 0.00 0.00 0.00 0.03 0.03
1.8: 0.06 0.01 0.00 0.00 0.00 0.00 0.00 0.00 0.00 0.03 0.03
2.0: 0.02 0.01 0.00 0.00 0.00 0.00 0.00 0.00 0.00 0.01 0.01
2.2: 0.01 0.00 0.00 0.00 0.00 0.00 0.00 0.00 0.00 0.00 0.00
2.4: 0.06 0.01 0.00 0.00 0.00 0.00 0.00 0.00 0.00 0.03 0.03
2.6: 0.02 0.00 0.00 0.00 0.00 0.00 0.00 0.00 0.00 0.01 0.01
3.0: 0.13 0.01 0.00 0.00 0.00 0.00 0.00 0.00 0.04 0.07 0.06
3.2: 0.38 0.02 0.01 0.00 0.00 0.01 0.00 0.00 0.11 0.20 0.18
3.4: 0.37 0.03 0.01 0.00 0.00 0.02 0.00 0.00 0.08 0.21 0.16
3.6: 0.39 0.02 0.00 0.01 0.00 0.07 0.00 0.00 0.03 0.33 0.06
3.8: 0.21 0.01 0.00 0.00 0.00 0.04 0.00 0.00 0.01 0.16 0.04
4.0: 0.22 0.01 0.01 0.01 0.01 0.02 0.00 0.00 0.01 0.06 0.16
4.2: 0.39 0.01 0.03 0.02 0.02 0.03 0.00 0.00 0.00 0.10 0.29
4.4: 0.77 0.02 0.13 0.04 0.04 0.03 0.00 0.00 0.01 0.34 0.43
4.6: 0.98 0.03 0.16 0.07 0.06 0.02 0.01 0.00 0.01 0.49 0.48
4.8: 0.94 0.03 0.10 0.07 0.07 0.02 0.01 0.00 0.01 0.46 0.48
5.0: 0.95 0.03 0.05 0.05 0.10 0.02 0.02 0.00 0.01 0.46 0.48
5.2: 1.06 0.04 0.03 0.04 0.12 0.02 0.05 0.00 0.01 0.50 0.56
5.4: 1.00 0.03 0.03 0.03 0.12 0.02 0.07 0.00 0.01 0.47 0.53

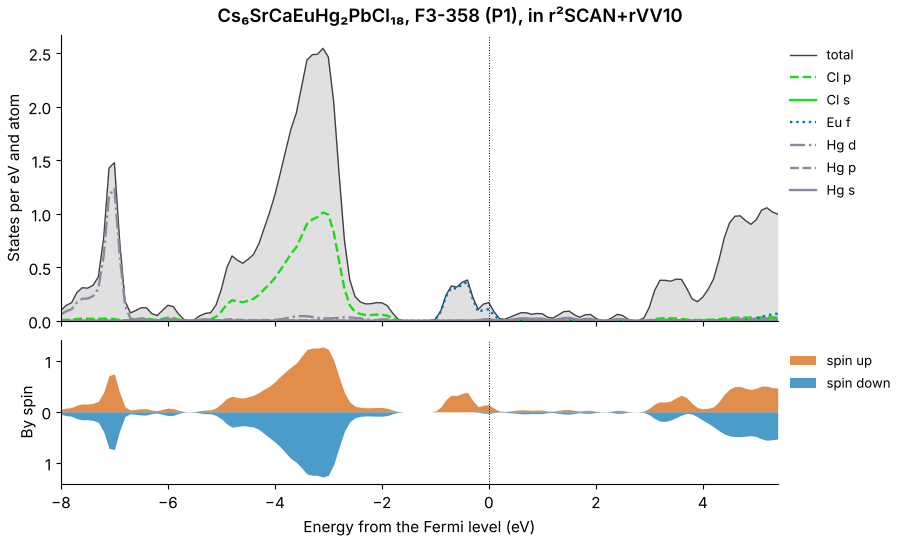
Density of states of F3-358, smeared by 0.1 eV. It is a metal. No bands along a path were calculated for this cell of 60 atoms.

F4-1, one ordering of polymorph F4, has 60 atoms in the cell that was calculated.
Its relaxation, from the learned potential's structure, with the volume in Å³/atom, the pressure in GPa, the largest force in eV/Å and the energy in meV/atom above the last step's:
31.834 +0.47 0.697 +7.15
31.834 +0.50 0.722 +6.75
32.475 -0.01 0.700 +7.45
31.903 +0.23 0.284 +1.11
31.879 +0.18 0.160 +0.58
32.040 -0.03 0.160 +0.37
32.040 -0.04 0.107 +0.37
31.403 +0.57 0.097 +1.13
32.042 0.00 0.062 +0.08
32.042 0.00 0.064 +0.08
31.405 +0.58 0.056 +0.86
31.993 +0.04 0.138 -0.04
31.964 +0.04 0.140 0.00
The relaxation didn't finish. Its last structure:
C2; a 10.727, b 32.387, c 12.281, α 90.0, β 115.9, γ 90.0
Cs 4c 0.138 0.457 0.275
Cs 4c 0.137 0.293 0.273
Cs 4c 0.363 0.293 0.725
Cs 4c 0.362 0.458 0.723
Cs 4c 0.137 0.122 0.275
Cs 4c 0.363 0.121 0.727
Sr 4c 0.749 0.374 0.000
Ca 2b 0.500 0.208 0.500
Ca 2b 0.000 0.208 0.500
Eu 4c 0.750 0.208 0.000
Hg 2b 0.000 0.040 0.500
Hg 2b 0.500 0.375 0.500
Hg 2b 0.500 0.040 0.500
Hg 2b 0.000 0.375 0.500
Pb 4c 0.249 0.040 0.001
Cl 4c 0.250 0.374 0.500
Cl 2a 0.500 0.346 0.000
Cl 2a 0.500 0.231 0.000
Cl 2a 0.000 0.069 0.000
Cl 4c 0.752 0.040 0.499
Cl 4c 0.250 0.208 0.500
Cl 2b 0.500 0.125 0.500
Cl 4c 0.879 0.041 0.255
Cl 2b 0.500 0.457 0.500
Cl 4c 0.621 0.373 0.743
Cl 4c 0.824 0.289 0.000
Cl 2b 0.500 0.291 0.500
Cl 4c 0.376 0.208 0.253
Cl 4c 0.671 0.458 0.000
Cl 4c 0.675 0.126 0.999
Cl 2a 0.000 0.399 0.000
Cl 2a 0.000 0.184 0.000
Cl 2a 0.500 0.015 0.000
Cl 2b 0.000 0.125 0.500
Cl 4c 0.379 0.041 0.260
Cl 2b 0.000 0.457 0.500
Cl 4c 0.122 0.372 0.742
Cl 2b 0.000 0.291 0.500
Cl 4c 0.877 0.208 0.253
Cs has 10 Cl at 3.49–3.91 Å; Sr has 6 Cl at 2.81–2.86 Å; Ca has 6 Cl at 2.67–2.73 Å; Eu has 6 Cl at 2.75–2.80 Å; Hg has 6 Cl at 2.65–2.76 Å; Pb has 6 Cl at 2.81–2.90 Å.
By those neighbours, the Cs polyhedra share corners, edges and faces with one another and form a three-dimensional network; the Sr polyhedra share corners with one another and form chains; the Ca polyhedra share corners with one another and form chains; the Eu polyhedra share corners with one another and form chains; the Hg polyhedra share corners with one another and form chains; the Pb polyhedra share corners with one another and form chains. All the bonds between cations and anions together form a three-dimensional network.

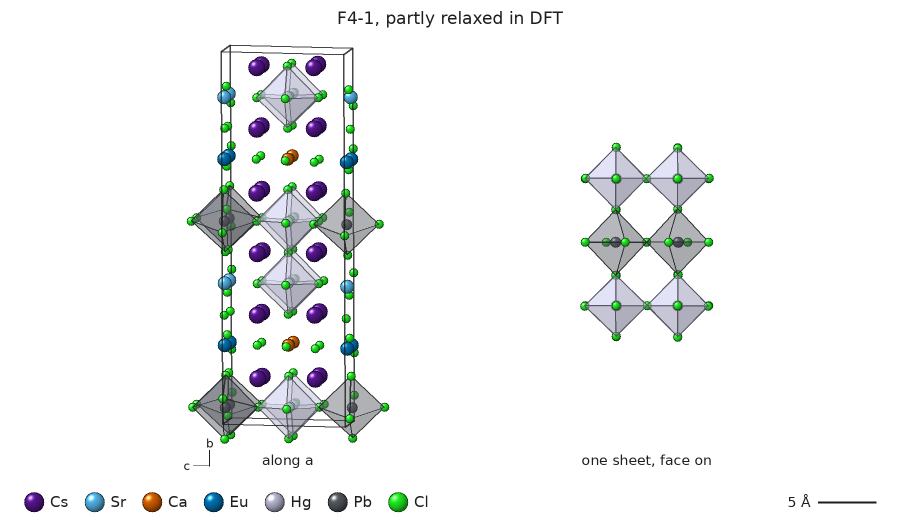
F4-1, partly relaxed in DFT, seen along a (left) and as one sheet, face on (right), with its conventional cell outlined. Polyhedra are drawn round Hg and Pb, and the bonds of Cs, Sr, Ca and Eu are left out.

Volume 31.99 Å³/atom. Energy +1.2 meV/atom above DFT's lowest, where the learned potential had +1.2 above its own lowest of these.
On the final k-mesh, 3×2×2, the largest force is 0.033 eV/Å.
It is a metal, with 0.155 states per eV and atom at the Fermi level (0.127 up and 0.028 down), whose weight in the atoms' spheres is 74% Eu f, 14% Hg s and 7% Cl p.
The net moment's size is 13.34 μB for the 60 atoms, with Eu 6.25 in the atoms' spheres.
The relaxation and the bands in r²SCAN+rVV10 took 21506 s on 60 CPU cores (Intel(R) Xeon(R) Processor), not counting earlier runs of it.
The density of states per eV and atom, smeared by 0.1 eV, against the energy in eV from the Fermi level. An orbital's share counts only what lies in the atoms' spheres. Energies with no states are left out. Columns: total, Cl p, Ca d, Sr d, Cs d, Eu f, Hg s, Hg d, Pb p, up, down.
-8.0: 0.20 0.01 0.00 0.00 0.00 0.00 0.00 0.13 0.00 0.10 0.10
-7.8: 0.37 0.03 0.00 0.00 0.00 0.00 0.00 0.25 0.00 0.19 0.19
-7.6: 0.23 0.01 0.00 0.00 0.00 0.00 0.00 0.16 0.00 0.12 0.12
-7.4: 0.76 0.02 0.00 0.00 0.00 0.00 0.00 0.59 0.00 0.38 0.38
-7.2: 1.53 0.02 0.00 0.00 0.00 0.00 0.00 1.27 0.00 0.76 0.76
-7.0: 0.22 0.01 0.00 0.00 0.00 0.00 0.00 0.16 0.00 0.11 0.11
-6.8: 0.12 0.02 0.00 0.00 0.00 0.00 0.02 0.01 0.00 0.06 0.06
-6.6: 0.02 0.00 0.00 0.00 0.00 0.00 0.00 0.00 0.00 0.01 0.01
-6.4: 0.12 0.02 0.00 0.00 0.00 0.00 0.01 0.01 0.00 0.06 0.06
-6.2: 0.15 0.03 0.00 0.00 0.00 0.00 0.02 0.01 0.00 0.07 0.07
-6.0: 0.09 0.02 0.00 0.00 0.00 0.00 0.01 0.00 0.00 0.04 0.04
-5.8: 0.03 0.01 0.00 0.00 0.00 0.00 0.00 0.00 0.00 0.01 0.01
-5.6: 0.03 0.01 0.00 0.00 0.00 0.00 0.00 0.01 0.00 0.02 0.02
-5.4: 0.07 0.02 0.00 0.00 0.00 0.00 0.00 0.01 0.00 0.04 0.03
-5.2: 0.27 0.08 0.00 0.00 0.00 0.00 0.00 0.01 0.00 0.15 0.12
-5.0: 0.55 0.18 0.00 0.00 0.00 0.00 0.00 0.00 0.01 0.28 0.27
-4.8: 0.64 0.21 0.00 0.00 0.00 0.00 0.00 0.00 0.01 0.32 0.32
-4.6: 0.76 0.26 0.01 0.00 0.00 0.00 0.00 0.00 0.01 0.39 0.38
-4.4: 1.03 0.35 0.01 0.00 0.00 0.00 0.00 0.01 0.00 0.55 0.48
-4.2: 1.25 0.43 0.01 0.01 0.00 0.00 0.00 0.02 0.00 0.60 0.65
-4.0: 1.37 0.47 0.00 0.01 0.00 0.00 0.00 0.03 0.00 0.67 0.71
-3.8: 1.79 0.64 0.00 0.01 0.00 0.00 0.00 0.04 0.00 0.90 0.90
-3.6: 2.40 0.89 0.00 0.00 0.01 0.00 0.00 0.04 0.00 1.20 1.20
-3.4: 2.59 1.01 0.00 0.00 0.01 0.00 0.00 0.03 0.00 1.29 1.30
-3.2: 2.35 0.95 0.00 0.00 0.00 0.00 0.00 0.02 0.00 1.17 1.18
-3.0: 1.29 0.53 0.00 0.00 0.00 0.00 0.00 0.02 0.00 0.64 0.65
-2.8: 0.37 0.14 0.00 0.00 0.00 0.00 0.00 0.03 0.00 0.18 0.19
-2.6: 0.22 0.08 0.00 0.00 0.00 0.00 0.00 0.03 0.00 0.11 0.11
-2.4: 0.18 0.06 0.00 0.00 0.00 0.00 0.00 0.02 0.00 0.09 0.09
-2.2: 0.11 0.04 0.00 0.00 0.00 0.00 0.00 0.01 0.00 0.05 0.05
-2.0: 0.08 0.03 0.00 0.00 0.00 0.00 0.00 0.00 0.00 0.04 0.04
-1.8: 0.05 0.02 0.00 0.00 0.00 0.00 0.00 0.00 0.00 0.02 0.02
-1.6: 0.02 0.01 0.00 0.00 0.00 0.00 0.00 0.00 0.00 0.01 0.01
-1.4: 0.01 0.00 0.00 0.00 0.00 0.00 0.00 0.00 0.00 0.00 0.00
-0.8: 0.11 0.00 0.00 0.00 0.00 0.10 0.00 0.00 0.00 0.11 0.00
-0.6: 0.36 0.00 0.00 0.00 0.00 0.35 0.00 0.00 0.00 0.36 0.00
-0.4: 0.44 0.00 0.00 0.00 0.00 0.41 0.00 0.00 0.00 0.43 0.01
-0.2: 0.16 0.00 0.00 0.00 0.00 0.13 0.01 0.00 0.00 0.15 0.01
0.0: 0.18 0.01 0.00 0.00 0.00 0.12 0.02 0.00 0.00 0.15 0.03
0.2: 0.08 0.01 0.00 0.00 0.00 0.01 0.02 0.00 0.00 0.04 0.03
0.4: 0.01 0.00 0.00 0.00 0.00 0.00 0.00 0.00 0.00 0.00 0.00
0.6: 0.01 0.00 0.00 0.00 0.00 0.00 0.00 0.00 0.00 0.00 0.00
0.8: 0.07 0.01 0.00 0.00 0.00 0.00 0.02 0.00 0.00 0.04 0.04
1.0: 0.17 0.03 0.00 0.00 0.00 0.00 0.05 0.00 0.00 0.08 0.08
1.2: 0.03 0.01 0.00 0.00 0.00 0.00 0.01 0.00 0.00 0.02 0.02
1.4: 0.02 0.00 0.00 0.00 0.00 0.00 0.00 0.00 0.00 0.01 0.01
1.6: 0.09 0.02 0.00 0.00 0.00 0.00 0.03 0.00 0.00 0.04 0.04
1.8: 0.06 0.01 0.00 0.00 0.00 0.00 0.02 0.00 0.00 0.03 0.03
2.2: 0.02 0.00 0.00 0.00 0.00 0.00 0.01 0.00 0.00 0.01 0.01
2.4: 0.07 0.01 0.00 0.00 0.00 0.00 0.01 0.00 0.02 0.04 0.04
2.6: 0.03 0.00 0.00 0.00 0.00 0.00 0.00 0.00 0.01 0.01 0.01
2.8: 0.05 0.00 0.00 0.00 0.00 0.00 0.00 0.00 0.01 0.03 0.01
3.0: 0.25 0.01 0.00 0.00 0.00 0.00 0.00 0.00 0.06 0.16 0.09
3.2: 0.37 0.02 0.01 0.00 0.00 0.00 0.00 0.00 0.08 0.21 0.16
3.4: 0.29 0.01 0.01 0.00 0.00 0.00 0.00 0.00 0.03 0.21 0.08
3.6: 0.32 0.01 0.04 0.00 0.01 0.00 0.00 0.00 0.02 0.17 0.15
3.8: 0.40 0.02 0.08 0.00 0.01 0.00 0.00 0.00 0.02 0.19 0.21
4.0: 0.47 0.02 0.08 0.01 0.02 0.00 0.00 0.00 0.01 0.19 0.28
4.2: 0.62 0.02 0.09 0.03 0.03 0.00 0.00 0.00 0.02 0.31 0.31
4.4: 0.86 0.03 0.09 0.06 0.06 0.01 0.00 0.00 0.01 0.40 0.46
4.6: 0.96 0.03 0.06 0.08 0.08 0.01 0.00 0.00 0.01 0.47 0.49
4.8: 1.04 0.04 0.06 0.05 0.11 0.01 0.00 0.00 0.01 0.52 0.52
5.0: 1.12 0.04 0.07 0.04 0.12 0.02 0.00 0.00 0.01 0.56 0.56
5.2: 1.06 0.04 0.08 0.04 0.12 0.03 0.00 0.00 0.01 0.51 0.55

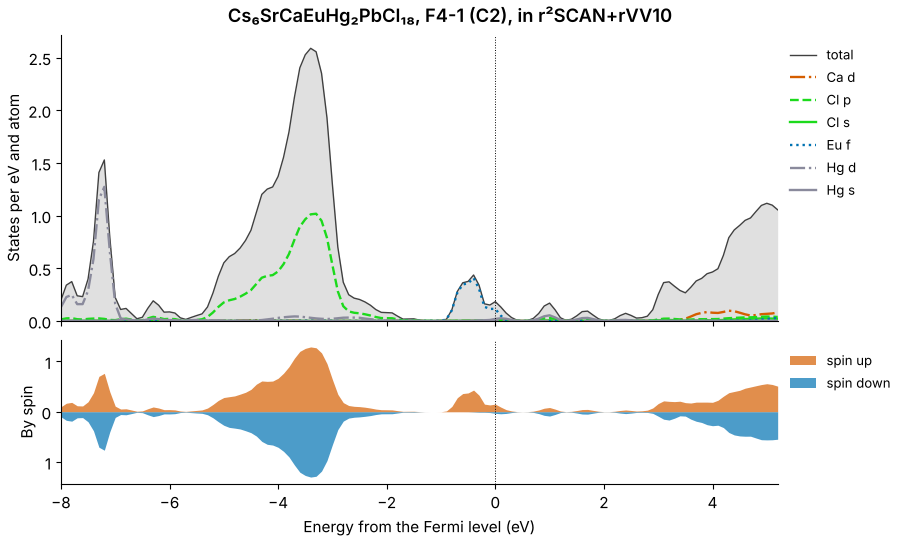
Density of states of F4-1, smeared by 0.1 eV. It is a metal. No bands along a path were calculated for this cell of 60 atoms.
